# The electronic structure of CsAl3HgH12, state by state (part 1 of 2)

The nominal charges in CsAl3HgH12 are Cs +1, Al +3, Hg +2 and H -1. A search with a learned interatomic potential found its low states, of which a few were chosen to stand for the rest. The states were relaxed in DFT (VASP 6.6.1, r²SCAN+rVV10, PAW, a cutoff of 600 eV, no spin-orbit coupling and no U), keeping their symmetry. They were picked by the potential's energies, as the lowest states of the close polymorphs and of some unlike ones, with samples of the orderings, so some low states are left out. The relaxations used a coarser k-mesh than the final energies and bands. A structure is given by its space group, its conventional cell in Å and degrees, and one atom of each site, with its Wyckoff position and fractional coordinates. Wave vectors and meshes refer to the primitive cell that was calculated, which isn't always the one printed. An atom's neighbours are those within 1.2 times the distance of its nearest, with each distance scaled by the two atoms' covalent radii, and any within the sum of those radii.

F1-1, one ordering of polymorph F1, has 34 atoms in the cell that was calculated.
Its relaxation, from the learned potential's structure, with the volume in Å³/atom, the pressure in GPa, the largest force in eV/Å and the energy in meV/atom above the last step's:
12.263 +0.45 0.098 +0.47
12.509 +0.01 0.097 +0.50
12.363 +0.01 0.080 +0.18
12.424 -0.28 0.046 +0.09
12.399 -0.16 0.036 0.00
12.348 0.00 0.045 +0.10
12.375 -0.10 0.040 +0.01
12.376 -0.08 0.013 0.00
Relaxed:
P1; a 5.822, b 7.869, c 9.290, α 81.4, β 89.8, γ 89.9
Cs 0.002 0.019 0.465
Cs 0.497 0.527 0.461
Al 0.500 0.190 0.196
Al 0.001 0.943 0.968
Al 0.001 0.318 0.083
Al 0.000 0.690 0.194
Al 0.501 0.443 0.968
Al 0.500 0.817 0.080
Hg 0.996 0.359 0.698
Hg 0.501 0.115 0.721
H 0.500 0.415 0.161
H 0.264 0.684 0.715
H 0.500 0.174 0.376
H 0.003 0.970 0.790
H 0.201 0.199 0.191
H 0.800 0.199 0.191
H 0.000 0.467 0.205
H 0.299 0.936 0.979
H 0.702 0.936 0.979
H 0.001 0.164 0.970
H 0.501 0.216 0.008
H 0.220 0.771 0.725
H 0.999 0.915 0.161
H 0.781 0.697 0.689
H 0.299 0.699 0.189
H 0.499 0.452 0.791
H 0.999 0.674 0.375
H 0.701 0.699 0.189
H 0.500 0.966 0.204
H 0.799 0.435 0.979
H 0.202 0.435 0.979
H 0.502 0.664 0.966
H 0.001 0.718 0.005
H 0.708 0.774 0.698
Cs has 10 H at 2.93–3.38 Å; Al has 6 H at 1.63–1.78 Å; H–H contacts of 0.75 Å.
By those neighbours, the Cs polyhedra share corners and faces with one another and form sheets; the Al polyhedra share corners and edges with one another and form sheets; no two Hg share an anion. All the bonds between cations and anions together form isolated groups and a three-dimensional network.

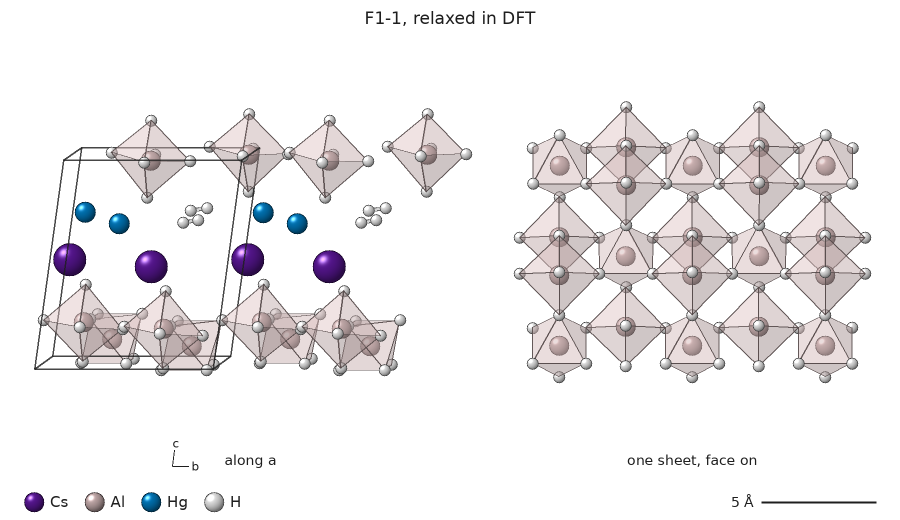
F1-1, relaxed in DFT, seen along a (left) and as one sheet, face on (right), with its conventional cell outlined. Polyhedra are drawn round Al, and the bonds of Cs are left out.

Volume 12.38 Å³/atom. Energy 0.0 meV/atom above DFT's lowest, where the learned potential had 0.0 above its own lowest of these.
On the final k-mesh, 4×3×3, the largest force is 0.071 eV/Å.
The gap is 3.05 eV, and the smallest direct one 3.15 eV.
The valence top lies at k = (0.000, 0.000, 0.000) in the calculated cell's axes, and is, by the weights at the k-mesh's own edge, 58% H s, 34% Hg s and 4% Al p. Its inverse masses along x, y and z are 1.46, 0.71 and 0.95 per electron mass.
The conduction bottom lies at k = (0.000, 0.333, 0.000) in the calculated cell's axes, and is, by the weights at the k-mesh's own edge, 72% Hg p, 13% Cs d, 4% H s and 4% Cs p. Its inverse masses along x, y and z are 1.01, 0.61 and 0.16 per electron mass.
The relaxation and the bands in r²SCAN+rVV10 took 1990 s on 16 CPU cores (Intel(R) Xeon(R) Processor).
In our DFT code, on that code's own k-mesh, r²SCAN without rVV10 gives a gap of 3.03 eV and the hybrid with 26.1% exact exchange 4.34 eV. That share is 1/ε∞, with ε∞ = 3.83 from r²SCAN's linear response for this state. Adding the shift gives 4.35 eV.
The bands nearest the valence top, in eV from it:
Γ: -2.17 -2.02 -1.59 -1.28 -1.25 -1.15 -0.86 0.00 3.15 3.27 4.12 4.36 4.49 4.79 4.96 5.05
X: -2.26 -2.07 -1.91 -1.52 -1.28 -0.90 -0.73 -0.12 2.99 3.48 3.66 4.22 4.51 4.88 5.08 5.22
Y: -1.67 -1.59 -1.37 -1.31 -1.20 -0.77 -0.70 -0.56 3.71 3.87 4.27 4.29 4.41 4.59 4.98 5.16
Z: -2.45 -2.16 -1.73 -1.34 -1.11 -0.90 -0.49 -0.33 3.12 3.55 4.07 4.38 4.40 4.81 4.86 4.95
R: -1.72 -1.70 -1.41 -1.40 -1.28 -1.22 -0.54 -0.33 3.44 3.66 4.01 4.13 4.74 4.74 4.96 5.21
T: -1.66 -1.55 -1.40 -1.36 -1.24 -1.23 -0.50 -0.40 3.54 3.64 4.07 4.37 4.44 4.47 4.97 5.27
U: -2.25 -2.05 -1.89 -1.59 -1.50 -0.70 -0.56 -0.20 3.06 3.36 3.50 4.04 4.60 4.80 5.12 5.18
V: -1.79 -1.71 -1.45 -1.37 -1.30 -0.71 -0.61 -0.50 3.54 3.66 4.06 4.35 4.46 4.57 5.06 5.14
0.2 of the way from Γ to X: -2.18 -2.07 -1.66 -1.37 -1.23 -1.08 -0.81 -0.02 3.19 3.23 4.07 4.39 4.48 4.84 4.88 5.04
0.4 of the way from Γ to X: -2.22 -2.19 -1.77 -1.45 -1.23 -0.99 -0.73 -0.06 3.15 3.30 3.92 4.46 4.51 4.68 4.94 5.07
0.6 of the way from Γ to X: -2.31 -2.21 -1.82 -1.52 -1.23 -0.93 -0.70 -0.10 3.07 3.44 3.74 4.42 4.56 4.66 4.86 5.05
0.8 of the way from Γ to X: -2.24 -2.17 -1.85 -1.54 -1.25 -0.90 -0.71 -0.12 3.01 3.51 3.65 4.28 4.53 4.84 4.89 5.12
0.2 of the way from Y to Γ: -1.70 -1.46 -1.33 -1.28 -1.23 -0.84 -0.73 -0.51 3.58 3.86 4.11 4.25 4.51 4.88 4.91 5.26
0.4 of the way from Y to Γ: -1.65 -1.53 -1.38 -1.34 -1.17 -0.93 -0.83 -0.39 3.37 3.72 3.94 4.34 4.67 4.89 5.17 5.21
0.6 of the way from Y to Γ: -1.81 -1.62 -1.53 -1.32 -1.15 -1.08 -0.88 -0.22 3.19 3.48 3.98 4.44 4.66 4.95 5.06 5.34
0.8 of the way from Y to Γ: -1.98 -1.90 -1.58 -1.27 -1.22 -1.15 -0.87 -0.06 3.13 3.32 4.08 4.43 4.60 4.75 5.09 5.11
0.2 of the way from Γ to Z: -2.17 -2.04 -1.61 -1.31 -1.23 -1.10 -0.86 -0.02 3.18 3.25 4.13 4.36 4.50 4.82 4.92 5.03
0.4 of the way from Γ to Z: -2.17 -2.11 -1.67 -1.34 -1.17 -1.01 -0.82 -0.07 3.21 3.28 4.14 4.34 4.54 4.76 4.91 4.97
0.6 of the way from Γ to Z: -2.22 -2.16 -1.71 -1.35 -1.13 -0.94 -0.72 -0.15 3.17 3.41 4.13 4.33 4.57 4.64 4.90 4.98
0.8 of the way from Γ to Z: -2.36 -2.16 -1.73 -1.35 -1.11 -0.91 -0.58 -0.25 3.13 3.51 4.09 4.36 4.45 4.74 4.88 4.97
0.2 of the way from R to Γ: -1.93 -1.75 -1.55 -1.42 -1.15 -1.01 -0.59 -0.38 3.51 3.63 3.96 4.20 4.59 4.80 4.96 5.17
0.4 of the way from R to Γ: -2.15 -1.70 -1.57 -1.39 -1.08 -0.80 -0.69 -0.47 3.40 3.73 3.89 4.23 4.49 4.71 5.03 5.21
0.6 of the way from R to Γ: -2.10 -1.67 -1.62 -1.37 -1.17 -0.85 -0.75 -0.32 3.21 3.51 4.07 4.35 4.57 4.71 4.89 5.13
0.8 of the way from R to Γ: -2.02 -1.92 -1.66 -1.35 -1.22 -1.02 -0.83 -0.09 3.15 3.31 4.10 4.41 4.64 4.69 5.01 5.06
0.2 of the way from Γ to T: -2.00 -1.91 -1.60 -1.30 -1.19 -1.11 -0.86 -0.08 3.16 3.32 4.08 4.39 4.64 4.74 5.00 5.10
0.4 of the way from Γ to T: -1.89 -1.63 -1.57 -1.33 -1.10 -1.02 -0.79 -0.28 3.25 3.51 3.97 4.39 4.57 4.72 4.98 5.36
0.6 of the way from Γ to T: -1.78 -1.51 -1.47 -1.31 -1.16 -0.98 -0.64 -0.44 3.44 3.68 3.88 4.27 4.51 4.62 4.97 5.44
0.8 of the way from Γ to T: -1.70 -1.47 -1.40 -1.29 -1.27 -1.11 -0.54 -0.42 3.53 3.66 4.03 4.15 4.46 4.76 4.92 5.15
0.2 of the way from U to Γ: -2.23 -2.16 -1.88 -1.58 -1.41 -0.72 -0.57 -0.19 3.07 3.31 3.60 4.14 4.59 4.77 4.91 5.01
0.4 of the way from U to Γ: -2.31 -2.20 -1.92 -1.50 -1.31 -0.77 -0.62 -0.15 3.10 3.24 3.82 4.36 4.53 4.73 4.83 4.88
0.6 of the way from U to Γ: -2.24 -2.19 -1.87 -1.43 -1.25 -0.86 -0.72 -0.08 3.16 3.19 4.01 4.45 4.65 4.72 4.79 4.92
0.8 of the way from U to Γ: -2.18 -2.08 -1.70 -1.37 -1.23 -1.02 -0.82 -0.02 3.16 3.23 4.09 4.43 4.53 4.81 4.85 5.00
0.2 of the way from Γ to V: -2.02 -1.92 -1.62 -1.32 -1.24 -1.08 -0.81 -0.08 3.17 3.32 4.09 4.41 4.58 4.69 5.01 5.10
0.4 of the way from Γ to V: -2.10 -1.67 -1.59 -1.33 -1.15 -0.96 -0.76 -0.28 3.24 3.53 4.07 4.41 4.60 4.67 4.92 5.08
0.6 of the way from Γ to V: -2.13 -1.75 -1.59 -1.31 -1.01 -0.83 -0.69 -0.49 3.39 3.78 4.01 4.34 4.48 4.76 4.86 4.93
0.8 of the way from Γ to V: -1.93 -1.82 -1.62 -1.31 -1.12 -0.72 -0.61 -0.54 3.51 3.74 4.05 4.31 4.46 4.65 4.98 5.13
The density of states per eV and atom, smeared by 0.1 eV, against the energy in eV from the valence top. An orbital's share counts only what lies in the atoms' spheres. Energies with no states are left out. Columns: total, H s, Cs p, Cs d, Cs f, Hg d.
-8.0: 0.69 0.01 0.54 0.00 0.00 0.00
-7.8: 0.37 0.03 0.22 0.00 0.00 0.00
-7.6: 0.10 0.01 0.03 0.00 0.00 0.00
-7.4: 0.03 0.01 0.00 0.00 0.00 0.00
-7.2: 0.08 0.02 0.01 0.00 0.00 0.00
-7.0: 0.02 0.01 0.00 0.00 0.00 0.00
-6.8: 0.12 0.03 0.01 0.00 0.00 0.00
-6.6: 0.13 0.04 0.01 0.00 0.00 0.00
-6.4: 0.15 0.06 0.01 0.00 0.00 0.00
-6.2: 0.18 0.06 0.01 0.00 0.00 0.01
-6.0: 0.18 0.06 0.01 0.00 0.00 0.01
-5.8: 0.20 0.07 0.01 0.00 0.00 0.03
-5.6: 0.30 0.07 0.01 0.00 0.00 0.10
-5.4: 0.82 0.06 0.01 0.00 0.00 0.55
-5.2: 0.90 0.05 0.01 0.00 0.00 0.66
-5.0: 1.06 0.04 0.01 0.00 0.00 0.83
-4.8: 0.46 0.04 0.00 0.00 0.00 0.30
-4.6: 0.11 0.02 0.00 0.00 0.00 0.02
-4.4: 0.07 0.02 0.00 0.00 0.00 0.01
-4.2: 0.23 0.06 0.00 0.00 0.00 0.01
-4.0: 0.19 0.05 0.00 0.00 0.00 0.01
-3.8: 0.11 0.03 0.00 0.00 0.00 0.00
-3.6: 0.26 0.07 0.00 0.00 0.00 0.01
-3.4: 0.26 0.07 0.00 0.00 0.00 0.01
-3.2: 0.20 0.06 0.00 0.00 0.00 0.00
-3.0: 0.21 0.06 0.00 0.00 0.00 0.00
-2.8: 0.29 0.08 0.00 0.00 0.00 0.01
-2.6: 0.23 0.06 0.00 0.00 0.00 0.00
-2.4: 0.24 0.07 0.00 0.00 0.00 0.00
-2.2: 0.24 0.07 0.00 0.00 0.00 0.00
-2.0: 0.11 0.03 0.00 0.00 0.00 0.00
-1.8: 0.24 0.07 0.00 0.00 0.00 0.00
-1.6: 0.28 0.08 0.00 0.00 0.00 0.00
-1.4: 0.30 0.09 0.00 0.00 0.00 0.00
-1.2: 0.31 0.10 0.00 0.00 0.00 0.00
-1.0: 0.19 0.06 0.00 0.00 0.00 0.00
-0.8: 0.22 0.06 0.00 0.00 0.00 0.00
-0.6: 0.27 0.09 0.00 0.00 0.00 0.00
-0.4: 0.17 0.05 0.00 0.00 0.00 0.00
-0.2: 0.07 0.01 0.00 0.00 0.00 0.00
0.0: 0.02 0.00 0.00 0.00 0.00 0.00
3.0: 0.04 0.00 0.00 0.00 0.00 0.00
3.2: 0.11 0.00 0.00 0.00 0.00 0.00
3.4: 0.14 0.00 0.00 0.00 0.00 0.00
3.6: 0.21 0.01 0.00 0.01 0.00 0.00
3.8: 0.21 0.01 0.00 0.01 0.00 0.00
4.0: 0.13 0.00 0.00 0.00 0.00 0.00
4.2: 0.18 0.01 0.00 0.01 0.00 0.00
4.4: 0.30 0.01 0.00 0.01 0.00 0.00
4.6: 0.30 0.01 0.00 0.02 0.00 0.00
4.8: 0.25 0.01 0.00 0.02 0.00 0.00
5.0: 0.29 0.01 0.00 0.02 0.00 0.00
5.2: 0.23 0.01 0.00 0.02 0.00 0.00
5.4: 0.24 0.01 0.00 0.02 0.00 0.00
5.6: 0.34 0.01 0.00 0.03 0.00 0.00
5.8: 0.36 0.01 0.00 0.03 0.00 0.00
6.0: 0.39 0.01 0.00 0.04 0.00 0.00
6.2: 0.37 0.01 0.00 0.04 0.00 0.00
6.4: 0.36 0.01 0.00 0.04 0.00 0.00
6.6: 0.34 0.01 0.00 0.03 0.00 0.00
6.8: 0.36 0.01 0.00 0.04 0.00 0.00
7.0: 0.38 0.02 0.00 0.04 0.00 0.00
7.2: 0.33 0.01 0.00 0.04 0.00 0.00
7.4: 0.30 0.01 0.00 0.03 0.00 0.00
7.6: 0.31 0.02 0.00 0.03 0.00 0.00
7.8: 0.34 0.02 0.00 0.04 0.00 0.00
8.0: 0.36 0.02 0.00 0.05 0.00 0.00
8.2: 0.34 0.02 0.00 0.06 0.00 0.00
8.4: 0.42 0.02 0.00 0.07 0.00 0.00
8.6: 0.36 0.02 0.00 0.05 0.00 0.00
8.8: 0.33 0.02 0.00 0.04 0.00 0.00
9.0: 0.34 0.02 0.00 0.05 0.00 0.00
9.2: 0.34 0.02 0.00 0.04 0.00 0.00
9.4: 0.35 0.02 0.00 0.04 0.00 0.00
9.6: 0.32 0.02 0.00 0.04 0.00 0.00
9.8: 0.35 0.02 0.00 0.04 0.00 0.00
10.0: 0.33 0.02 0.00 0.03 0.01 0.00
10.2: 0.31 0.02 0.00 0.03 0.01 0.00
10.4: 0.32 0.02 0.00 0.03 0.01 0.00
10.6: 0.26 0.01 0.00 0.02 0.01 0.00
10.8: 0.38 0.02 0.00 0.03 0.01 0.00
11.0: 0.39 0.02 0.00 0.03 0.01 0.00
11.2: 0.27 0.01 0.00 0.02 0.01 0.00
11.4: 0.29 0.02 0.00 0.02 0.01 0.00
11.6: 0.35 0.02 0.00 0.03 0.01 0.00
11.8: 0.28 0.02 0.00 0.02 0.01 0.00
12.0: 0.33 0.02 0.00 0.02 0.02 0.00
12.2: 0.37 0.02 0.00 0.02 0.02 0.00
12.4: 0.38 0.02 0.00 0.02 0.02 0.00
12.6: 0.39 0.02 0.00 0.02 0.03 0.00
12.8: 0.34 0.01 0.00 0.02 0.03 0.00
13.0: 0.41 0.02 0.00 0.02 0.04 0.00
13.2: 0.43 0.02 0.00 0.02 0.05 0.00
13.4: 0.40 0.01 0.00 0.02 0.05 0.00
13.6: 0.40 0.01 0.00 0.02 0.06 0.00
13.8: 0.47 0.02 0.00 0.02 0.08 0.00
14.0: 0.42 0.02 0.00 0.02 0.08 0.00

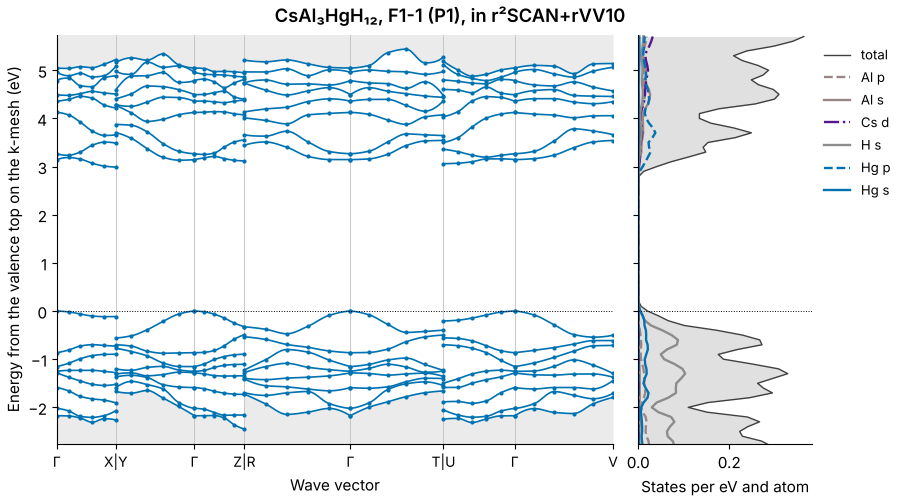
Bands and density of states of F1-1, in its cell of 34 atoms. The gap is 3.05 eV on the k-mesh, which misses an edge, and 2.99 eV along this path. On the mesh the valence top has most weight on H s, and the conduction bottom on Hg p. Dots are calculated levels and lines join them in order of energy; only 16 bands round the valence top were kept, and any others lie in the grey areas.

F1-2, an ordering of polymorph F1, has 34 atoms in the cell that was calculated.
Its relaxation, from the learned potential's structure, with the volume in Å³/atom, the pressure in GPa, the largest force in eV/Å and the energy in meV/atom above the last step's:
12.312 +0.40 0.094 +0.48
12.560 +0.01 0.092 +0.60
12.386 -0.13 0.075 +0.07
12.394 -0.28 0.468 +0.28
12.391 -0.14 0.164 +0.05
12.394 -0.14 0.106 +0.02
12.385 -0.10 0.166 +0.04
12.383 -0.10 0.041 +0.01
12.385 -0.11 0.051 0.00
12.389 -0.13 0.170 +0.02
12.393 -0.12 0.006 0.00
Relaxed:
P1; a 5.830, b 7.852, c 9.252, α 84.2, β 90.0, γ 90.0
Cs 0.501 0.070 0.707
Cs 0.500 0.561 0.455
Al 0.501 0.198 0.201
Al 0.001 0.940 0.972
Al 0.001 0.320 0.086
Al 0.000 0.699 0.196
Al 0.501 0.437 0.970
Al 0.501 0.819 0.084
Hg 0.001 0.363 0.679
Hg 0.001 0.035 0.448
H 0.501 0.422 0.162
H 0.285 0.682 0.733
H 0.500 0.198 0.381
H 0.001 0.962 0.794
H 0.203 0.207 0.191
H 0.798 0.207 0.191
H 0.001 0.478 0.202
H 0.300 0.932 0.981
H 0.701 0.932 0.981
H 0.001 0.161 0.971
H 0.501 0.214 0.009
H 0.204 0.747 0.697
H 0.001 0.922 0.163
H 0.798 0.746 0.694
H 0.299 0.707 0.188
H 0.501 0.437 0.790
H 0.000 0.686 0.376
H 0.702 0.707 0.188
H 0.501 0.975 0.206
H 0.799 0.431 0.979
H 0.203 0.431 0.979
H 0.501 0.661 0.966
H 0.001 0.717 0.006
H 0.717 0.683 0.733
Cs has 11 H at 2.86–3.29 Å; Al has 6 H at 1.64–1.77 Å; H–H contacts of 0.75 Å.
By those neighbours, the Cs polyhedra share corners, edges and faces with one another and form sheets; the Al polyhedra share corners and edges with one another and form sheets; no two Hg share an anion. All the bonds between cations and anions together form isolated groups and a three-dimensional network.

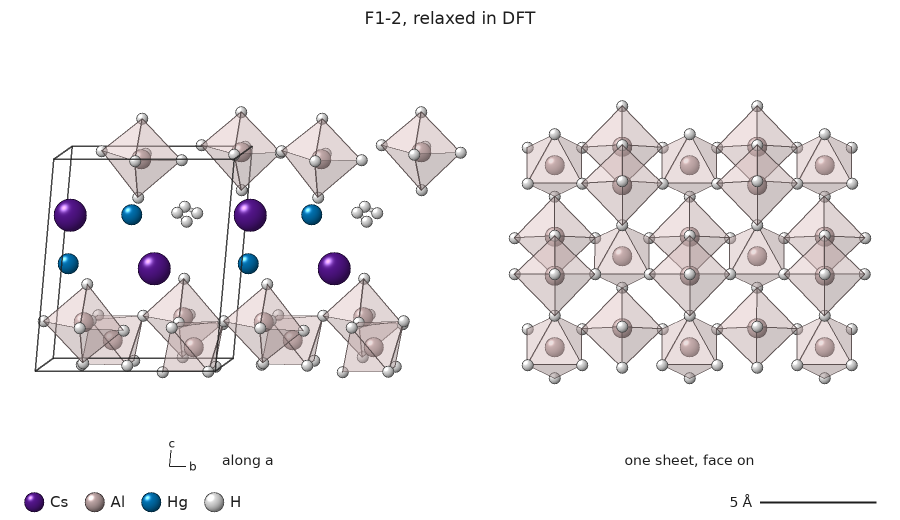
F1-2, relaxed in DFT, seen along a (left) and as one sheet, face on (right), with its conventional cell outlined. Polyhedra are drawn round Al, and the bonds of Cs are left out.

Volume 12.39 Å³/atom. Energy +2.5 meV/atom above DFT's lowest, where the learned potential had +2.0 above its own lowest of these.
On the final k-mesh, 4×3×3, the largest force is 0.028 eV/Å.
The gap is 3.39 eV, and the smallest direct one 3.59 eV.
The valence top lies at k = (0.000, 0.000, 0.000) in the calculated cell's axes, and is, by the weights at the k-mesh's own edge, 63% H s, 29% Hg s and 4% Al p. Its inverse masses along x, y and z are 0.61, 0.99 and 1.13 per electron mass.
The conduction bottom lies at k = (-0.250, 0.333, 0.333) in the calculated cell's axes, and is, by the weights at the k-mesh's own edge, 49% Hg p, 12% Cs d, 10% Cs s, 10% Al s and 7% H s. Its inverse masses along x, y and z are 0.69, 0.00 and 0.77 per electron mass.
The relaxation and the bands in r²SCAN+rVV10 took 2170 s on 16 CPU cores (AMD EPYC).
In our DFT code, on that code's own k-mesh, r²SCAN without rVV10 gives a gap of 3.44 eV and the hybrid with 26.1% exact exchange 4.86 eV. That share is 1/ε∞, with ε∞ = 3.83 from r²SCAN's linear response for F1-1, since this one's own ε∞ wasn't calculated. Adding the shift gives 4.81 eV.
The density of states per eV and atom, smeared by 0.1 eV, against the energy in eV from the valence top. An orbital's share counts only what lies in the atoms' spheres. Energies with no states are left out. Columns: total, H s, Cs p, Cs d, Hg d.
-8.0: 0.57 0.02 0.43 0.00 0.00
-7.8: 0.46 0.02 0.34 0.00 0.00
-7.6: 0.25 0.02 0.14 0.00 0.00
-7.4: 0.11 0.01 0.04 0.00 0.00
-7.2: 0.03 0.01 0.00 0.00 0.00
-7.0: 0.07 0.01 0.01 0.00 0.00
-6.8: 0.04 0.01 0.01 0.00 0.00
-6.6: 0.18 0.05 0.02 0.00 0.00
-6.4: 0.19 0.07 0.02 0.00 0.00
-6.2: 0.13 0.05 0.01 0.00 0.00
-6.0: 0.17 0.06 0.01 0.00 0.01
-5.8: 0.16 0.05 0.01 0.00 0.02
-5.6: 0.24 0.08 0.01 0.00 0.04
-5.4: 0.49 0.04 0.01 0.00 0.30
-5.2: 1.03 0.05 0.01 0.00 0.77
-5.0: 0.63 0.04 0.01 0.00 0.43
-4.8: 1.05 0.03 0.01 0.00 0.83
-4.6: 0.25 0.02 0.00 0.00 0.14
-4.4: 0.12 0.03 0.00 0.00 0.01
-4.2: 0.06 0.02 0.00 0.00 0.00
-4.0: 0.25 0.07 0.01 0.00 0.01
-3.8: 0.15 0.04 0.00 0.00 0.00
-3.6: 0.16 0.04 0.00 0.00 0.00
-3.4: 0.29 0.08 0.00 0.00 0.00
-3.2: 0.24 0.07 0.00 0.00 0.00
-3.0: 0.21 0.06 0.00 0.00 0.00
-2.8: 0.22 0.06 0.00 0.00 0.00
-2.6: 0.29 0.08 0.00 0.00 0.00
-2.4: 0.25 0.07 0.00 0.00 0.00
-2.2: 0.21 0.05 0.00 0.00 0.00
-2.0: 0.24 0.07 0.00 0.00 0.00
-1.8: 0.18 0.05 0.00 0.00 0.00
-1.6: 0.28 0.08 0.00 0.00 0.00
-1.4: 0.21 0.06 0.00 0.00 0.00
-1.2: 0.34 0.12 0.00 0.00 0.00
-1.0: 0.20 0.07 0.00 0.00 0.00
-0.8: 0.19 0.06 0.00 0.00 0.00
-0.6: 0.28 0.09 0.00 0.00 0.00
-0.4: 0.27 0.08 0.00 0.00 0.00
-0.2: 0.13 0.03 0.00 0.00 0.00
0.0: 0.02 0.00 0.00 0.00 0.00
3.2: 0.01 0.00 0.00 0.00 0.00
3.4: 0.10 0.00 0.00 0.00 0.00
3.6: 0.23 0.00 0.00 0.01 0.00
3.8: 0.28 0.01 0.00 0.01 0.00
4.0: 0.22 0.01 0.00 0.01 0.00
4.2: 0.24 0.01 0.00 0.01 0.00
4.4: 0.24 0.01 0.00 0.01 0.00
4.6: 0.26 0.01 0.00 0.01 0.00
4.8: 0.20 0.01 0.00 0.01 0.00
5.0: 0.22 0.01 0.00 0.01 0.00
5.2: 0.28 0.01 0.00 0.02 0.00
5.4: 0.24 0.01 0.00 0.02 0.00
5.6: 0.28 0.01 0.00 0.03 0.00
5.8: 0.38 0.01 0.00 0.03 0.00
6.0: 0.37 0.01 0.00 0.03 0.00
6.2: 0.35 0.01 0.00 0.03 0.00
6.4: 0.28 0.01 0.00 0.03 0.00
6.6: 0.35 0.01 0.00 0.04 0.00
6.8: 0.39 0.02 0.00 0.04 0.00
7.0: 0.34 0.02 0.00 0.03 0.00
7.2: 0.33 0.01 0.00 0.04 0.00
7.4: 0.35 0.02 0.00 0.04 0.00
7.6: 0.34 0.02 0.00 0.04 0.00
7.8: 0.36 0.02 0.00 0.05 0.00
8.0: 0.33 0.02 0.00 0.05 0.00
8.2: 0.38 0.02 0.00 0.06 0.00
8.4: 0.34 0.02 0.00 0.04 0.00
8.6: 0.38 0.02 0.00 0.05 0.00
8.8: 0.41 0.02 0.00 0.05 0.00
9.0: 0.38 0.02 0.00 0.05 0.00
9.2: 0.33 0.02 0.00 0.04 0.00
9.4: 0.34 0.02 0.00 0.04 0.00
9.6: 0.34 0.02 0.00 0.04 0.00
9.8: 0.29 0.02 0.00 0.03 0.00
10.0: 0.34 0.02 0.00 0.04 0.00
10.2: 0.36 0.02 0.00 0.03 0.00
10.4: 0.27 0.02 0.00 0.03 0.00
10.6: 0.28 0.02 0.00 0.03 0.00

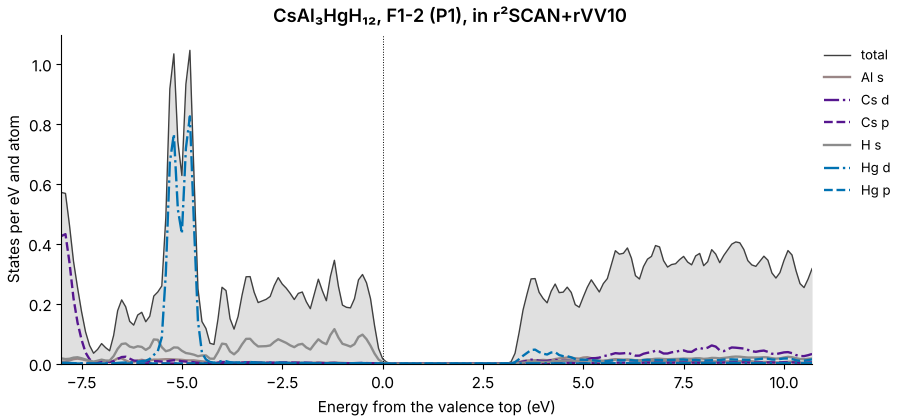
Density of states of F1-2, smeared by 0.1 eV. The gap on the k-mesh is 3.39 eV. The valence top has most weight on H s, and the conduction bottom on Hg p. No bands along a path were calculated for this cell of 34 atoms.

F1-4, an ordering of polymorph F1, has 34 atoms in the cell that was calculated.
Its relaxation, from the learned potential's structure, with the volume in Å³/atom, the pressure in GPa, the largest force in eV/Å and the energy in meV/atom above the last step's:
12.476 +0.49 0.111 +4.52
12.228 +0.87 0.115 +4.86
12.469 +0.14 0.051 +3.66
12.465 +0.05 0.334 +3.50
12.554 -0.32 0.037 +3.63
12.508 -0.14 0.037 +3.51
12.508 -0.26 0.086 +0.34
12.259 +0.12 0.096 +0.52
12.461 -0.17 0.239 +0.09
12.415 -0.04 0.335 +0.41
12.443 -0.08 0.244 +0.10
12.445 -0.08 0.216 +0.03
12.439 -0.12 0.034 0.00
Relaxed:
P1; a 5.821, b 7.829, c 9.459, α 78.8, β 90.0, γ 90.0
Cs 0.999 0.016 0.550
Cs 0.499 0.872 0.278
Al 0.500 0.816 0.798
Al 0.000 0.052 0.028
Al 0.000 0.683 0.916
Al 0.000 0.322 0.807
Al 0.500 0.552 0.026
Al 0.500 0.189 0.913
Hg 0.999 0.583 0.425
Hg 0.499 0.437 0.534
H 0.500 0.590 0.836
H 0.281 0.291 0.296
H 0.500 0.851 0.618
H 0.000 0.017 0.207
H 0.200 0.810 0.808
H 0.800 0.810 0.807
H 0.000 0.544 0.794
H 0.299 0.061 0.019
H 0.700 0.061 0.019
H 0.000 0.830 0.031
H 0.500 0.783 0.987
H 0.205 0.232 0.262
H 0.000 0.092 0.840
H 0.716 0.294 0.291
H 0.298 0.311 0.812
H 0.500 0.537 0.201
H 0.000 0.339 0.631
H 0.702 0.311 0.812
H 0.500 0.042 0.795
H 0.798 0.561 0.017
H 0.202 0.561 0.017
H 0.500 0.330 0.033
H 0.000 0.279 0.995
H 0.795 0.231 0.264
Cs has 9 or 10 H at 2.78–3.33 Å (uncounted ones from 3.37); Al has 6 H at 1.64–1.77 Å; Hg has 0 or 1 H at 2.46 Å; H–H contacts of 0.75 Å.
By those neighbours, the Cs polyhedra share corners and faces with one another and form chains; the Al polyhedra share corners and edges with one another and form sheets; no two Hg share an anion. All the bonds between cations and anions together form isolated groups and a three-dimensional network.

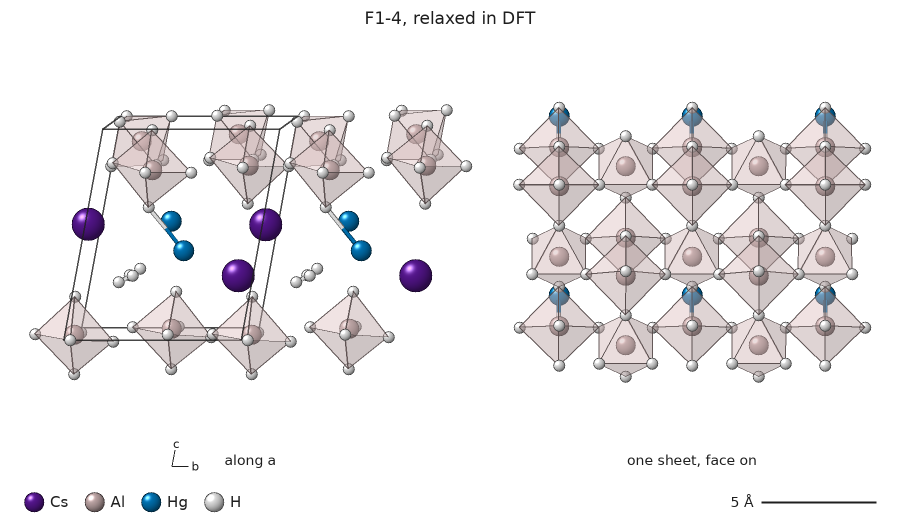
F1-4, relaxed in DFT, seen along a (left) and as one sheet, face on (right), with its conventional cell outlined. Polyhedra are drawn round Al, and the bonds of Cs are left out.

Volume 12.44 Å³/atom. Energy +4.3 meV/atom above DFT's lowest, where the learned potential had +4.1 above its own lowest of these.
On the final k-mesh, 4×3×3, the largest force is 0.034 eV/Å.
The gap is 2.91 eV, and the smallest direct one 2.96 eV.
The valence top lies at k = (0.000, 0.000, 0.000) in the calculated cell's axes, and is, by the weights at the k-mesh's own edge, 60% Hg s, 29% H s and 3% Hg d. Its inverse masses along x, y and z are 2.55, 0.39 and 0.27 per electron mass.
The conduction bottom lies at k = (0.000, 0.333, 0.000) in the calculated cell's axes, and is, by the weights at the k-mesh's own edge, 80% Hg p, 10% Cs d and 3% H s. Its inverse masses along x, y and z are 2.32, 0.23 and 0.21 per electron mass.
The relaxation and the bands in r²SCAN+rVV10 took 4139 s on 16 CPU cores (AMD EPYC).
In our DFT code, on that code's own k-mesh, r²SCAN without rVV10 gives a gap of 2.92 eV and the hybrid with 26.1% exact exchange 4.00 eV. That share is 1/ε∞, with ε∞ = 3.83 from r²SCAN's linear response for F1-1, since this one's own ε∞ wasn't calculated. Adding the shift gives 4.00 eV.
The density of states per eV and atom, smeared by 0.1 eV, against the energy in eV from the valence top. An orbital's share counts only what lies in the atoms' spheres. Energies with no states are left out. Columns: total, H s, Cs p, Hg d.
-8.0: 0.41 0.01 0.30 0.00
-7.8: 0.31 0.01 0.22 0.00
-7.6: 0.24 0.02 0.12 0.00
-7.4: 0.09 0.01 0.03 0.00
-7.2: 0.03 0.01 0.00 0.00
-7.0: 0.07 0.01 0.01 0.00
-6.8: 0.05 0.01 0.00 0.00
-6.6: 0.19 0.05 0.01 0.00
-6.4: 0.16 0.06 0.01 0.00
-6.2: 0.12 0.04 0.01 0.00
-6.0: 0.22 0.07 0.01 0.01
-5.8: 0.23 0.05 0.00 0.09
-5.6: 0.57 0.07 0.01 0.34
-5.4: 0.60 0.05 0.01 0.40
-5.2: 0.89 0.06 0.01 0.64
-5.0: 0.93 0.05 0.01 0.69
-4.8: 0.49 0.03 0.01 0.34
-4.6: 0.11 0.02 0.00 0.02
-4.4: 0.09 0.02 0.00 0.00
-4.2: 0.12 0.03 0.00 0.00
-4.0: 0.26 0.07 0.01 0.01
-3.8: 0.14 0.04 0.00 0.00
-3.6: 0.21 0.06 0.00 0.00
-3.4: 0.32 0.09 0.01 0.01
-3.2: 0.26 0.07 0.00 0.01
-3.0: 0.21 0.05 0.00 0.00
-2.8: 0.28 0.08 0.00 0.00
-2.6: 0.17 0.05 0.00 0.00
-2.4: 0.23 0.07 0.00 0.00
-2.2: 0.25 0.07 0.00 0.00
-2.0: 0.15 0.04 0.00 0.00
-1.8: 0.27 0.07 0.00 0.00
-1.6: 0.23 0.07 0.00 0.00
-1.4: 0.24 0.08 0.00 0.00
-1.2: 0.34 0.12 0.00 0.00
-1.0: 0.22 0.07 0.00 0.00
-0.8: 0.18 0.05 0.00 0.00
-0.6: 0.18 0.05 0.00 0.00
-0.4: 0.27 0.08 0.00 0.00
-0.2: 0.10 0.03 0.00 0.00
0.0: 0.05 0.00 0.00 0.00
2.8: 0.02 0.00 0.00 0.00
3.0: 0.07 0.00 0.00 0.00
3.2: 0.16 0.00 0.00 0.00
3.4: 0.10 0.00 0.00 0.00
3.6: 0.16 0.00 0.00 0.00
3.8: 0.14 0.00 0.00 0.00
4.0: 0.22 0.01 0.00 0.00
4.2: 0.15 0.01 0.00 0.00
4.4: 0.20 0.01 0.00 0.00
4.6: 0.27 0.01 0.00 0.00
4.8: 0.25 0.01 0.00 0.00
5.0: 0.22 0.01 0.00 0.00
5.2: 0.29 0.01 0.00 0.00
5.4: 0.26 0.01 0.00 0.00
5.6: 0.38 0.01 0.00 0.00
5.8: 0.32 0.01 0.00 0.00
6.0: 0.38 0.01 0.00 0.00
6.2: 0.39 0.01 0.00 0.00
6.4: 0.39 0.01 0.00 0.00
6.6: 0.38 0.01 0.00 0.00
6.8: 0.30 0.01 0.00 0.00
7.0: 0.38 0.02 0.00 0.00
7.2: 0.37 0.02 0.00 0.00
7.4: 0.33 0.02 0.00 0.00
7.6: 0.33 0.02 0.00 0.00
7.8: 0.34 0.02 0.00 0.00
8.0: 0.38 0.02 0.00 0.00
8.2: 0.30 0.02 0.00 0.00
8.4: 0.37 0.02 0.00 0.00
8.6: 0.30 0.02 0.00 0.00
8.8: 0.38 0.02 0.00 0.00
9.0: 0.35 0.02 0.00 0.00
9.2: 0.32 0.02 0.00 0.00
9.4: 0.32 0.02 0.00 0.00
9.6: 0.36 0.02 0.00 0.00
9.8: 0.33 0.02 0.00 0.00
10.0: 0.29 0.02 0.00 0.00
10.2: 0.37 0.02 0.00 0.00
10.4: 0.31 0.02 0.00 0.00

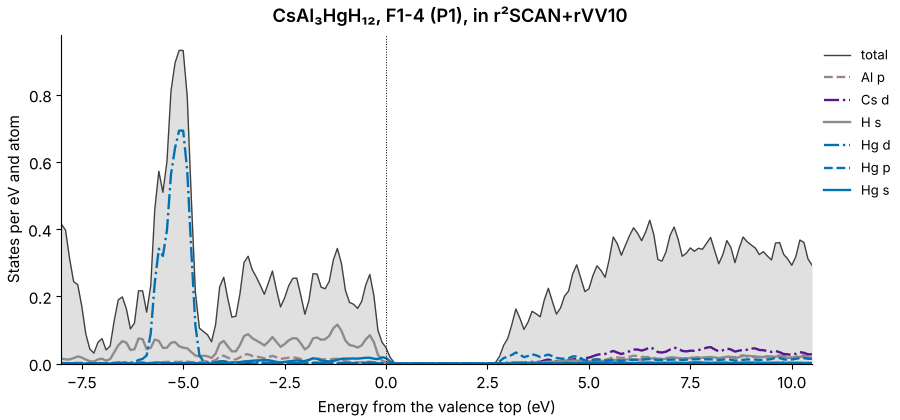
Density of states of F1-4, smeared by 0.1 eV. The gap on the k-mesh is 2.91 eV. The valence top has most weight on Hg s, and the conduction bottom on Hg p. No bands along a path were calculated for this cell of 34 atoms.

F1-SQS, a special quasirandom structure of polymorph F1, has 34 atoms in the cell that was calculated.
Relaxed:
Pm; a 7.801, b 5.835, c 9.316, α 90.0, β 94.6, γ 90.0
Cs 1a 0.338 0.000 0.300
Cs 1b 0.600 0.500 0.551
Al 1b 0.206 0.500 0.798
Al 1a 0.938 0.000 0.032
Al 1a 0.319 0.000 0.910
Al 1a 0.704 0.000 0.809
Al 1b 0.435 0.500 0.028
Al 1b 0.826 0.500 0.923
Hg 1a 0.008 0.000 0.551
Hg 1b 0.052 0.500 0.331
H 1b 0.431 0.500 0.840
H 2c 0.667 0.279 0.258
H 1b 0.222 0.500 0.623
H 1a 0.960 0.000 0.208
H 2c 0.211 0.202 0.807
H 1a 0.483 0.000 0.800
H 2c 0.934 0.297 0.022
H 1a 0.160 0.000 0.026
H 1b 0.214 0.500 0.988
H 2c 0.736 0.198 0.287
H 1a 0.925 0.000 0.841
H 2c 0.713 0.298 0.816
H 1b 0.434 0.500 0.208
H 1a 0.687 0.000 0.629
H 1b 0.981 0.500 0.795
H 2c 0.427 0.800 0.022
H 1b 0.658 0.500 0.034
H 1a 0.715 0.000 0.998
Cs has 10 or 11 H at 2.80–3.35 Å; Al has 6 H at 1.64–1.77 Å; H–H contacts of 0.75 Å.
By those neighbours, the Cs polyhedra share corners and faces with one another and form chains; the Al polyhedra share corners and edges with one another and form sheets; no two Hg share an anion. All the bonds between cations and anions together form isolated groups and a three-dimensional network.
Volume 12.43 Å³/atom. Energy +10.9 meV/atom above DFT's lowest, where the learned potential had +10.7 above its own lowest of these.
On the final k-mesh, 4×3×3, the largest force is 0.048 eV/Å.
The gap is 3.33 eV, and the smallest direct one 3.46 eV.
The valence top lies at k = (0.000, 0.000, 0.000) in the calculated cell's axes, and is, by the weights at the k-mesh's own edge, 66% Hg s, 25% H s and 3% Al p. Its inverse masses along x, y and z are 1.23, 0.78 and 0.67 per electron mass.
The conduction bottom lies at k = (0.500, 0.333, 0.333) in the calculated cell's axes, and is, by the weights at the k-mesh's own edge, 54% Hg p, 9% Cs d, 9% Al s, 8% Cs s and 6% H s. Its inverse masses along x, y and z are 0.19, 0.56 and 0.87 per electron mass.
The relaxation and the bands in r²SCAN+rVV10 took 1880 s on 16 CPU cores (Intel(R) Xeon(R) Processor @ 2.80GHz).
In our DFT code, on that code's own k-mesh, r²SCAN without rVV10 gives a gap of 3.29 eV and the hybrid with 26.1% exact exchange 4.49 eV. That share is 1/ε∞, with ε∞ = 3.83 from r²SCAN's linear response for F1-1. Adding the shift gives 4.53 eV.

F2-1, one ordering of polymorph F2, has 34 atoms in the cell that was calculated.
Its relaxation, from the learned potential's structure, with the volume in Å³/atom, the pressure in GPa, the largest force in eV/Å and the energy in meV/atom above the last step's:
12.309 +0.34 0.095 +0.35
12.064 +0.76 0.095 +0.76
12.364 -0.17 0.228 +0.08
12.366 -0.42 0.551 +0.45
12.342 -0.10 0.273 +0.07
12.347 -0.07 0.150 +0.03
12.353 -0.09 0.140 +0.02
12.352 -0.11 0.013 0.00
Relaxed:
P1; a 5.818, b 7.858, c 10.076, α 107.1, β 106.7, γ 90.0
Cs 0.196 0.955 0.058
Cs 0.068 0.321 0.803
Al 0.327 0.456 0.318
Al 0.883 0.396 0.430
Al 0.943 0.829 0.550
Al 0.829 0.957 0.322
Al 0.387 0.892 0.438
Al 0.441 0.330 0.547
Hg 0.679 0.229 0.024
Hg 0.566 0.787 0.798
H 0.237 0.365 0.138
H 0.892 0.627 0.048
H 0.640 0.833 0.541
H 0.993 0.578 0.081
H 0.345 0.249 0.355
H 0.422 0.534 0.509
H 0.032 0.454 0.325
H 0.326 0.676 0.315
H 0.629 0.454 0.325
H 0.444 0.110 0.553
H 0.236 0.832 0.541
H 0.531 0.405 0.727
H 0.740 0.891 0.143
H 0.426 0.579 0.080
H 0.138 0.336 0.538
H 0.735 0.336 0.538
H 0.847 0.753 0.358
H 0.924 0.037 0.513
H 0.534 0.953 0.331
H 0.828 0.178 0.319
H 0.133 0.953 0.330
H 0.945 0.610 0.554
H 0.487 0.625 0.043
H 0.032 0.918 0.729
Cs has 11 H at 2.85–3.31 Å; Al has 6 H at 1.65–1.77 Å; H–H contacts of 0.75 Å.
By those neighbours, the Cs polyhedra share corners, edges and faces with one another and form sheets; the Al polyhedra share corners and edges with one another and form sheets; no two Hg share an anion. All the bonds between cations and anions together form isolated groups and a three-dimensional network.

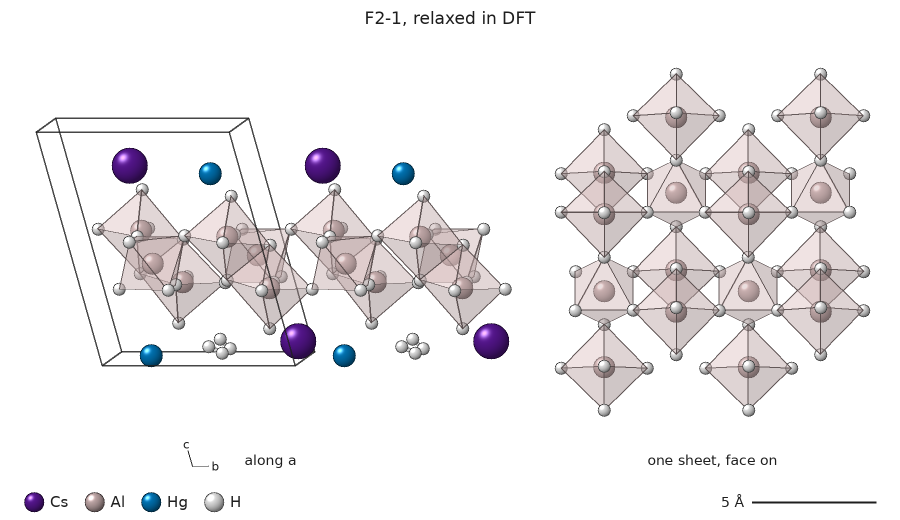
F2-1, relaxed in DFT, seen along a (left) and as one sheet, face on (right), with its conventional cell outlined. Polyhedra are drawn round Al, and the bonds of Cs are left out.

Volume 12.35 Å³/atom. Energy +2.1 meV/atom above DFT's lowest, where the learned potential had +1.6 above its own lowest of these.
On the final k-mesh, 4×3×3, the largest force is 0.013 eV/Å.
The gap is 3.40 eV, and the smallest direct one 3.59 eV.
The valence top lies at k = (0.000, 0.000, 0.333) in the calculated cell's axes, and is, by the weights at the k-mesh's own edge, 63% H s, 28% Hg s and 4% Al p. Its inverse masses along x, y and z are 0.69, 0.88 and 0.88 per electron mass.
The conduction bottom lies at k = (0.000, 0.333, 0.000) in the calculated cell's axes, and is, by the weights at the k-mesh's own edge, 40% Hg p, 27% Al s, 7% Cs d, 7% Cs s and 6% H s. Its inverse masses along x, y and z are 1.30, 0.58 and 2.12 per electron mass.
The relaxation and the bands in r²SCAN+rVV10 took 1616 s on 16 CPU cores (Intel(R) Xeon(R) Processor).
In our DFT code, on that code's own k-mesh, r²SCAN without rVV10 gives a gap of 3.37 eV and the hybrid with 26.1% exact exchange 4.78 eV. That share is 1/ε∞, with ε∞ = 3.83 from r²SCAN's linear response for F1-1, since this one's own ε∞ wasn't calculated. Adding the shift gives 4.81 eV.
The density of states per eV and atom, smeared by 0.1 eV, against the energy in eV from the valence top. An orbital's share counts only what lies in the atoms' spheres. Energies with no states are left out. Columns: total, H s, Cs p, Cs d, Hg d.
-8.0: 0.53 0.02 0.38 0.00 0.00
-7.8: 0.57 0.02 0.43 0.00 0.00
-7.6: 0.28 0.02 0.17 0.00 0.00
-7.4: 0.17 0.02 0.08 0.00 0.00
-7.2: 0.04 0.01 0.01 0.00 0.00
-7.0: 0.06 0.01 0.01 0.00 0.00
-6.8: 0.05 0.01 0.01 0.00 0.00
-6.6: 0.12 0.03 0.01 0.00 0.00
-6.4: 0.22 0.07 0.03 0.00 0.00
-6.2: 0.12 0.05 0.01 0.00 0.00
-6.0: 0.17 0.06 0.01 0.00 0.01
-5.8: 0.14 0.05 0.01 0.00 0.01
-5.6: 0.24 0.08 0.01 0.00 0.04
-5.4: 0.39 0.04 0.01 0.00 0.22
-5.2: 1.04 0.05 0.01 0.00 0.78
-5.0: 0.61 0.05 0.01 0.00 0.40
-4.8: 1.08 0.04 0.01 0.00 0.85
-4.6: 0.36 0.03 0.00 0.00 0.24
-4.4: 0.11 0.02 0.00 0.00 0.02
-4.2: 0.08 0.02 0.00 0.00 0.00
-4.0: 0.21 0.05 0.00 0.00 0.01
-3.8: 0.19 0.05 0.00 0.00 0.01
-3.6: 0.12 0.03 0.00 0.00 0.00
-3.4: 0.27 0.07 0.00 0.00 0.00
-3.2: 0.26 0.07 0.00 0.00 0.00
-3.0: 0.19 0.05 0.00 0.00 0.00
-2.8: 0.23 0.06 0.00 0.00 0.00
-2.6: 0.27 0.07 0.00 0.00 0.00
-2.4: 0.25 0.07 0.00 0.00 0.00
-2.2: 0.26 0.07 0.00 0.00 0.00
-2.0: 0.26 0.07 0.00 0.00 0.00
-1.8: 0.16 0.04 0.00 0.00 0.00
-1.6: 0.24 0.06 0.00 0.00 0.00
-1.4: 0.24 0.07 0.00 0.00 0.00
-1.2: 0.31 0.10 0.00 0.00 0.00
-1.0: 0.25 0.08 0.00 0.00 0.00
-0.8: 0.20 0.06 0.00 0.00 0.00
-0.6: 0.23 0.07 0.00 0.00 0.00
-0.4: 0.26 0.08 0.00 0.00 0.00
-0.2: 0.19 0.05 0.00 0.00 0.00
0.0: 0.03 0.01 0.00 0.00 0.00
3.4: 0.06 0.00 0.00 0.00 0.00
3.6: 0.21 0.00 0.00 0.01 0.00
3.8: 0.29 0.01 0.00 0.01 0.00
4.0: 0.21 0.01 0.00 0.01 0.00
4.2: 0.21 0.01 0.00 0.01 0.00
4.4: 0.25 0.01 0.00 0.01 0.00
4.6: 0.26 0.01 0.00 0.01 0.00
4.8: 0.25 0.01 0.00 0.01 0.00
5.0: 0.21 0.01 0.00 0.01 0.00
5.2: 0.18 0.01 0.00 0.01 0.00
5.4: 0.28 0.01 0.00 0.02 0.00
5.6: 0.30 0.01 0.00 0.03 0.00
5.8: 0.34 0.01 0.00 0.03 0.00
6.0: 0.29 0.01 0.00 0.03 0.00
6.2: 0.37 0.01 0.00 0.04 0.00
6.4: 0.33 0.01 0.00 0.03 0.00
6.6: 0.36 0.01 0.00 0.04 0.00
6.8: 0.34 0.01 0.00 0.04 0.00
7.0: 0.35 0.02 0.00 0.04 0.00
7.2: 0.37 0.02 0.00 0.04 0.00
7.4: 0.38 0.02 0.00 0.04 0.00
7.6: 0.39 0.02 0.00 0.05 0.00
7.8: 0.29 0.01 0.00 0.04 0.00
8.0: 0.33 0.02 0.00 0.04 0.00
8.2: 0.39 0.02 0.00 0.05 0.00
8.4: 0.33 0.02 0.00 0.05 0.00
8.6: 0.36 0.02 0.00 0.05 0.00
8.8: 0.39 0.02 0.00 0.05 0.00
9.0: 0.35 0.02 0.00 0.05 0.00
9.2: 0.32 0.02 0.00 0.04 0.00
9.4: 0.35 0.02 0.00 0.04 0.00
9.6: 0.36 0.02 0.00 0.04 0.00
9.8: 0.31 0.02 0.00 0.04 0.00
10.0: 0.34 0.02 0.00 0.04 0.00
10.2: 0.33 0.02 0.00 0.03 0.00
10.4: 0.30 0.02 0.00 0.03 0.00
10.6: 0.34 0.02 0.00 0.03 0.00
10.8: 0.28 0.02 0.00 0.03 0.00

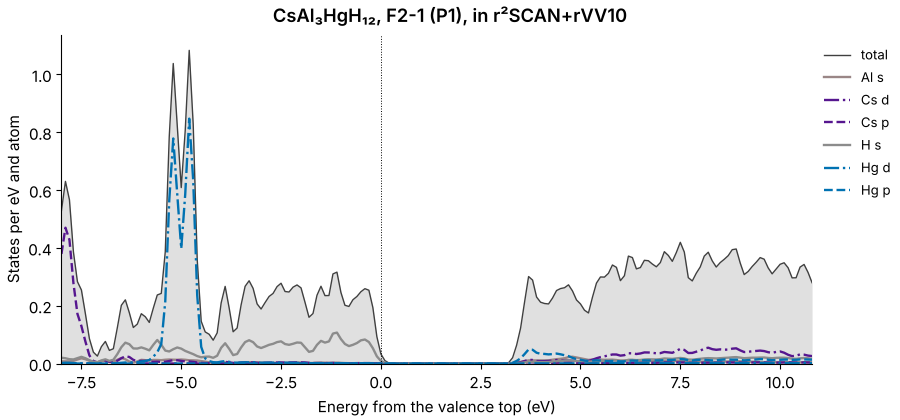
Density of states of F2-1, smeared by 0.1 eV. The gap on the k-mesh is 3.40 eV. The valence top has most weight on H s, and the conduction bottom on Hg p. No bands along a path were calculated for this cell of 34 atoms.

F2-4, an ordering of polymorph F2, has 34 atoms in the cell that was calculated.
Its relaxation, from the learned potential's structure, with the volume in Å³/atom, the pressure in GPa, the largest force in eV/Å and the energy in meV/atom above the last step's:
12.487 +0.34 0.100 +0.34
12.238 +0.76 0.101 +0.78
12.533 -0.14 0.129 +0.02
12.543 -0.20 0.115 +0.13
12.533 -0.09 0.132 +0.02
12.535 -0.08 0.049 0.00
12.542 -0.10 0.104 +0.01
12.546 -0.11 0.026 0.00
Relaxed:
Cm; a 18.803, b 5.808, c 7.819, α 90.0, β 92.5, γ 90.0
Cs 2a 0.142 0.500 0.648
Cs 2a 0.764 0.000 0.133
Al 2a 0.006 0.000 0.542
Al 2a 0.948 0.500 0.637
Al 2a 0.900 0.500 0.232
Al 2a 0.011 0.500 0.034
Al 2a 0.959 0.000 0.138
Al 2a 0.893 0.000 0.738
Hg 2a 0.147 0.000 0.937
Hg 2a 0.762 0.500 0.585
H 2a 0.093 0.000 0.577
H 4b 0.125 0.721 0.268
H 4b 0.904 0.200 0.229
H 4b 0.143 0.800 0.332
H 2a 0.986 0.000 0.756
H 2a 0.911 0.000 0.520
H 4b 0.002 0.700 0.546
H 2a 0.012 0.000 0.322
H 2a 0.898 0.000 0.962
H 2a 0.804 0.000 0.732
H 2a 0.100 0.500 0.038
H 4b 0.896 0.701 0.731
H 2a 0.995 0.500 0.253
H 2a 0.919 0.500 0.017
H 4b 0.010 0.201 0.043
H 2a 0.008 0.500 0.812
H 2a 0.895 0.500 0.453
H 2a 0.812 0.500 0.202
Cs has 11 H at 2.87–3.31 Å; Al has 6 H at 1.66–1.79 Å; H–H contacts of 0.75 Å.
By those neighbours, the Cs polyhedra share corners, edges and faces with one another and form sheets; the Al polyhedra share corners and edges with one another and form sheets; no two Hg share an anion. All the bonds between cations and anions together form isolated groups and a three-dimensional network.

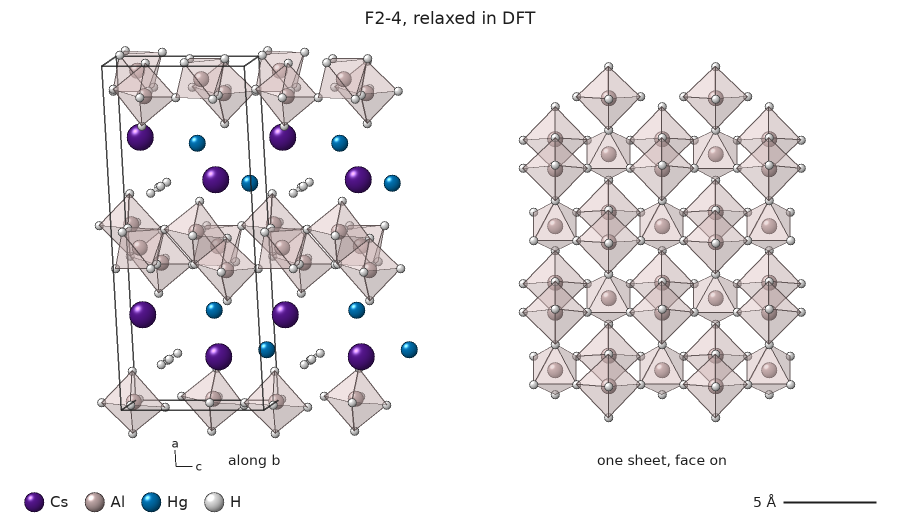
F2-4, relaxed in DFT, seen along b (left) and as one sheet, face on (right), with its conventional cell outlined. Polyhedra are drawn round Al, and the bonds of Cs are left out.

Volume 12.55 Å³/atom. Energy +6.3 meV/atom above DFT's lowest, where the learned potential had +5.4 above its own lowest of these.
On the final k-mesh, 4×3×3, the largest force is 0.026 eV/Å.
The gap is 3.44 eV, and the smallest direct one 3.58 eV.
The valence top lies at k = (0.000, 0.000, 0.333) in the calculated cell's axes, and is, by the weights at the k-mesh's own edge, 74% H s, 18% Hg s and 5% Al p. Its inverse masses along x, y and z are 0.83, 0.61 and 0.54 per electron mass.
The conduction bottom lies at k = (-0.250, -0.333, 0.333) in the calculated cell's axes, and is, by the weights at the k-mesh's own edge, 48% Hg p, 14% Cs d, 11% Al s, 9% Cs s and 7% H s. Its inverse masses along x, y and z are 0.78, 0.89 and 0.50 per electron mass.
The relaxation and the bands in r²SCAN+rVV10 took 2433 s on 16 CPU cores (AMD EPYC).
In our DFT code, on that code's own k-mesh, r²SCAN without rVV10 gives a gap of 3.43 eV and the hybrid with 26.1% exact exchange 4.88 eV. That share is 1/ε∞, with ε∞ = 3.83 from r²SCAN's linear response for F1-1, since this one's own ε∞ wasn't calculated. Adding the shift gives 4.89 eV.
The density of states per eV and atom, smeared by 0.1 eV, against the energy in eV from the valence top. An orbital's share counts only what lies in the atoms' spheres. Energies with no states are left out. Columns: total, H s, Cs p, Cs d, Hg d.
-8.0: 0.49 0.02 0.36 0.00 0.00
-7.8: 0.53 0.01 0.41 0.00 0.00
-7.6: 0.35 0.02 0.21 0.00 0.00
-7.4: 0.16 0.02 0.06 0.00 0.00
-7.2: 0.05 0.01 0.01 0.00 0.00
-7.0: 0.03 0.01 0.00 0.00 0.00
-6.8: 0.07 0.01 0.01 0.00 0.00
-6.6: 0.10 0.03 0.01 0.00 0.00
-6.4: 0.21 0.07 0.02 0.00 0.00
-6.2: 0.14 0.05 0.01 0.00 0.00
-6.0: 0.11 0.04 0.01 0.00 0.01
-5.8: 0.18 0.06 0.01 0.00 0.01
-5.6: 0.23 0.09 0.01 0.00 0.03
-5.4: 0.20 0.04 0.01 0.00 0.06
-5.2: 0.85 0.05 0.01 0.00 0.60
-5.0: 1.41 0.05 0.01 0.00 1.12
-4.8: 0.83 0.04 0.01 0.00 0.62
-4.6: 0.20 0.03 0.00 0.00 0.08
-4.4: 0.09 0.02 0.00 0.00 0.01
-4.2: 0.08 0.02 0.00 0.00 0.00
-4.0: 0.12 0.03 0.00 0.00 0.00
-3.8: 0.27 0.07 0.01 0.00 0.01
-3.6: 0.12 0.03 0.00 0.00 0.00
-3.4: 0.19 0.05 0.00 0.00 0.00
-3.2: 0.30 0.08 0.00 0.00 0.00
-3.0: 0.22 0.06 0.00 0.00 0.00
-2.8: 0.21 0.06 0.00 0.00 0.00
-2.6: 0.25 0.07 0.00 0.00 0.00
-2.4: 0.24 0.07 0.00 0.00 0.00
-2.2: 0.22 0.06 0.00 0.00 0.00
-2.0: 0.29 0.08 0.00 0.00 0.00
-1.8: 0.19 0.05 0.00 0.00 0.00
-1.6: 0.14 0.04 0.00 0.00 0.00
-1.4: 0.24 0.07 0.00 0.00 0.00
-1.2: 0.33 0.09 0.00 0.00 0.00
-1.0: 0.32 0.10 0.00 0.00 0.00
-0.8: 0.29 0.09 0.00 0.00 0.00
-0.6: 0.21 0.06 0.00 0.00 0.00
-0.4: 0.23 0.08 0.00 0.00 0.00
-0.2: 0.22 0.07 0.00 0.00 0.00
0.0: 0.05 0.02 0.00 0.00 0.00
3.4: 0.09 0.00 0.00 0.00 0.00
3.6: 0.19 0.00 0.00 0.01 0.00
3.8: 0.25 0.01 0.00 0.01 0.00
4.0: 0.16 0.00 0.00 0.01 0.00
4.2: 0.30 0.01 0.00 0.01 0.00
4.4: 0.22 0.01 0.00 0.01 0.00
4.6: 0.23 0.01 0.00 0.01 0.00
4.8: 0.25 0.01 0.00 0.01 0.00
5.0: 0.24 0.01 0.00 0.01 0.00
5.2: 0.17 0.01 0.00 0.01 0.00
5.4: 0.25 0.01 0.00 0.02 0.00
5.6: 0.29 0.01 0.00 0.02 0.00
5.8: 0.27 0.01 0.00 0.03 0.00
6.0: 0.37 0.01 0.00 0.04 0.00
6.2: 0.38 0.01 0.00 0.04 0.00
6.4: 0.38 0.01 0.00 0.04 0.00
6.6: 0.37 0.01 0.00 0.04 0.00
6.8: 0.33 0.01 0.00 0.03 0.00
7.0: 0.35 0.01 0.00 0.04 0.00
7.2: 0.32 0.01 0.00 0.03 0.00
7.4: 0.29 0.01 0.00 0.03 0.00
7.6: 0.32 0.01 0.00 0.04 0.00
7.8: 0.36 0.02 0.00 0.05 0.00
8.0: 0.39 0.02 0.00 0.05 0.00
8.2: 0.39 0.02 0.00 0.05 0.00
8.4: 0.38 0.02 0.00 0.05 0.00
8.6: 0.43 0.02 0.00 0.06 0.00
8.8: 0.38 0.02 0.00 0.05 0.00
9.0: 0.34 0.02 0.00 0.05 0.00
9.2: 0.32 0.02 0.00 0.04 0.00
9.4: 0.37 0.02 0.00 0.05 0.00
9.6: 0.34 0.02 0.00 0.04 0.00
9.8: 0.31 0.02 0.00 0.04 0.00
10.0: 0.34 0.02 0.00 0.03 0.00
10.2: 0.32 0.02 0.00 0.03 0.00
10.4: 0.35 0.02 0.00 0.03 0.00
10.6: 0.36 0.02 0.00 0.03 0.00

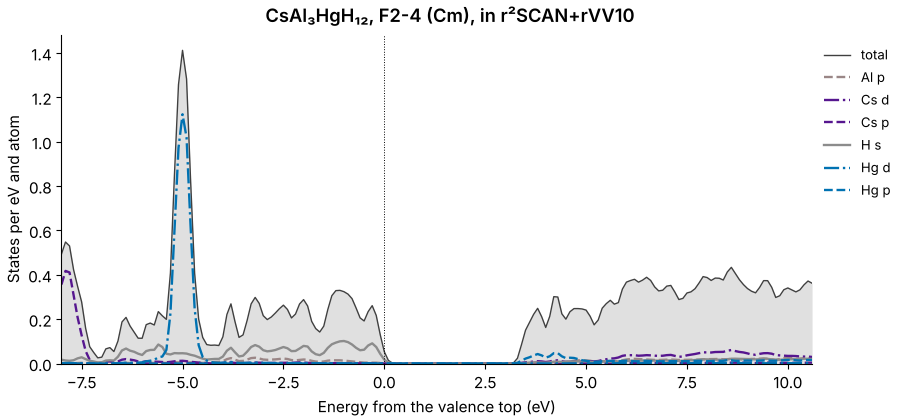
Density of states of F2-4, smeared by 0.1 eV. The gap on the k-mesh is 3.44 eV. The valence top has most weight on H s, and the conduction bottom on Hg p. No bands along a path were calculated for this cell of 34 atoms.
